# Local structure and the atoms' vibrations: Ga2Ir3Pb3O12, polymorph S4

The nominal charges in Ga2Ir3Pb3O12 are Ga +3, Ir +4, Pb +2 and O -2.

The phonons here are calculated in the learned interatomic potential that was used for the structure search.

Total scattering and X-ray absorption fine structure see distances between atoms, blurred by vibration. Neighbours tend to move together, so the blur is less than their separate motions would give. For two atoms joined by the unit vector d, the mean square relative displacement is σ² = d·U₁·d + d·U₂·d − 2⟨(d·u₁)(d·u₂)⟩, where U is an atom's own mean square displacement and the last term is summed over all the phonons with their phases.

## Polymorph S4

The phonons are the learned potential's, from a supercell of 3360 atoms and a mesh of 10×8×6 wave vectors. Distances are those of its static structure, with no thermal expansion.

### Near contacts

Each row is a set of contacts that symmetry makes equal, in the first shell of its two elements. Two elements are listed if their shortest distance is within 1.25 times the larger of their nearest-neighbour distances. A shell ends at the widest gap in their distances that begins within 1.35 times the shortest. σ² is in Å². The last column is the share of the two atoms' separate motion at 300 K that their moving together removes.

| Pair | Length (Å) | In the primitive cell | σ² at 20 K | σ² at 100 K | σ² at 200 K | σ² at 300 K | σ² at 450 K | σ² at 600 K | Correlation |
| --- | --- | --- | --- | --- | --- | --- | --- | --- | --- |
| Ga–O | 1.849 | 4 | 0.0021 | 0.0022 | 0.0023 | 0.0026 | 0.0032 | 0.0039 | 66% |
| Ga–O | 1.919 | 4 | 0.0024 | 0.0025 | 0.0028 | 0.0034 | 0.0043 | 0.0054 | 57% |
| Ga–O | 1.933 | 4 | 0.0027 | 0.0028 | 0.0031 | 0.0037 | 0.0048 | 0.0060 | 55% |
| Ga–O | 1.974 | 4 | 0.0028 | 0.0030 | 0.0036 | 0.0044 | 0.0059 | 0.0075 | 46% |
| Ga–O | 2.012 | 4 | 0.0034 | 0.0036 | 0.0045 | 0.0057 | 0.0077 | 0.0099 | 40% |
| Ir–O | 1.898 | 2 | 0.0019 | 0.0019 | 0.0020 | 0.0022 | 0.0027 | 0.0033 | 65% |
| Ir–O | 1.951 | 2 | 0.0019 | 0.0019 | 0.0020 | 0.0023 | 0.0028 | 0.0034 | 65% |
| Ir–O | 1.958 | 2 | 0.0020 | 0.0020 | 0.0022 | 0.0024 | 0.0030 | 0.0037 | 62% |
| Ir–O | 1.963 | 2 | 0.0019 | 0.0019 | 0.0020 | 0.0023 | 0.0028 | 0.0034 | 65% |
| Ir–O | 1.985 | 2 | 0.0021 | 0.0021 | 0.0023 | 0.0026 | 0.0033 | 0.0041 | 60% |
| Ir–O | 1.989 | 2 | 0.0020 | 0.0020 | 0.0021 | 0.0024 | 0.0030 | 0.0037 | 64% |
| Ir–O | 1.998 | 2 | 0.0020 | 0.0020 | 0.0021 | 0.0024 | 0.0030 | 0.0036 | 64% |
| Ir–O | 2.011 | 4 | 0.0023 | 0.0023 | 0.0026 | 0.0030 | 0.0038 | 0.0048 | 58% |
| Ir–O | 2.035 | 4 | 0.0021 | 0.0022 | 0.0024 | 0.0027 | 0.0034 | 0.0042 | 57% |
| Ir–O | 2.051 | 4 | 0.0022 | 0.0022 | 0.0024 | 0.0027 | 0.0035 | 0.0043 | 60% |
| Ir–O | 2.065 | 4 | 0.0023 | 0.0024 | 0.0026 | 0.0031 | 0.0040 | 0.0050 | 51% |
| Ir–O | 2.094 | 4 | 0.0024 | 0.0025 | 0.0028 | 0.0033 | 0.0043 | 0.0054 | 54% |
| Ir–O | 2.099 | 2 | 0.0024 | 0.0025 | 0.0028 | 0.0033 | 0.0043 | 0.0054 | 52% |
| Pb–O | 2.188 | 2 | 0.0026 | 0.0027 | 0.0030 | 0.0036 | 0.0048 | 0.0060 | 60% |
| Pb–O | 2.306 | 4 | 0.0030 | 0.0033 | 0.0041 | 0.0053 | 0.0072 | 0.0092 | 53% |
| Pb–O | 2.328 | 4 | 0.0034 | 0.0043 | 0.0062 | 0.0083 | 0.0118 | 0.0154 | 51% |
| Pb–O | 2.370 | 4 | 0.0033 | 0.0037 | 0.0049 | 0.0064 | 0.0089 | 0.0115 | 44% |
| Pb–O | 2.476 | 4 | 0.0036 | 0.0043 | 0.0060 | 0.0080 | 0.0114 | 0.0148 | 34% |
| Pb–O | 2.494 | 4 | 0.0048 | 0.0066 | 0.0103 | 0.0144 | 0.0209 | 0.0276 | 12% |
| Pb–O | 2.496 | 4 | 0.0039 | 0.0052 | 0.0076 | 0.0105 | 0.0150 | 0.0197 | 30% |
| Pb–O | 2.496 | 4 | 0.0049 | 0.0065 | 0.0101 | 0.0141 | 0.0204 | 0.0268 | 18% |
| Pb–O | 2.564 | 4 | 0.0043 | 0.0058 | 0.0087 | 0.0121 | 0.0174 | 0.0229 | 21% |

Where a shell is narrow, a measurement sees its thermal σ² and the static variance of its lengths added together. By kind, and split at any gap of over 0.2 Å, these are:

| Pair | Contacts in the primitive cell | Mean length (Å) | Static variance (Å²) | Thermal σ² at 20 K (Å²) | At 300 K | Range of lengths (Å) | Range of σ² at 300 K |
| --- | --- | --- | --- | --- | --- | --- | --- |
| Ga–O | 20 | 1.937 | 0.0030 | 0.0027 | 0.0039 | 1.849 to 2.012 | 0.0026 to 0.0057 |
| Ir–O | 36 | 2.020 | 0.0030 | 0.0022 | 0.0028 | 1.898 to 2.099 | 0.0022 to 0.0033 |
| Pb–O | 34 | 2.426 | 0.0108 | 0.0038 | 0.0095 | 2.188 to 2.564 | 0.0036 to 0.0144 |

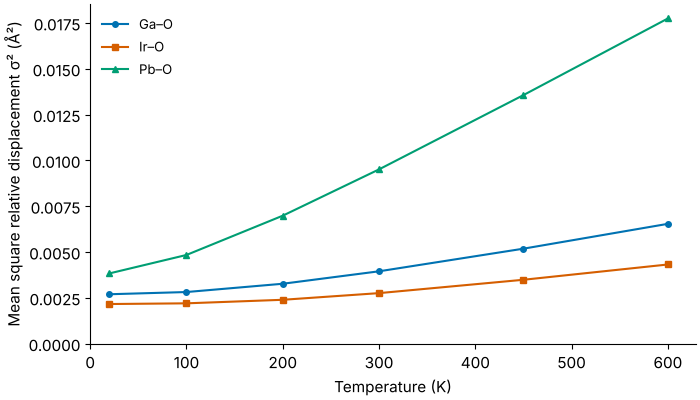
The mean σ² of each kind of near contact in S4. A stiff bond has a small value that rises slowly.

### Pair distribution

Every pair within 13.5 Å adds a Gaussian of variance σ² at its distance. With ρᵢⱼ(r) the pairs of two elements per Å and per atom, each counted from both of its atoms, ρ the atoms per Å³ and w an element's weight, G(r) = Σ wᵢ·wⱼ·ρᵢⱼ(r)/(⟨w⟩²·r) − 4πr·ρ. Here ρ = 1/12.195. For X-rays w is taken as the atomic number, and for neutrons it is the natural element's scattering length in pymatgen's table. At 300 K, in 1/Å²:

| r (Å) | X-rays | neutrons |
| --- | --- | --- |
| 1.20 | −1.24 | −1.24 |
| 1.30 | −1.34 | −1.34 |
| 1.40 | −1.44 | −1.44 |
| 1.50 | −1.55 | −1.55 |
| 1.60 | −1.65 | −1.65 |
| 1.70 | −1.75 | −1.74 |
| 1.80 | −1.63 | −1.18 |
| 1.90 | −0.48 | 1.67 |
| 2.00 | 1.10 | 4.63 |
| 2.10 | −0.36 | 1.42 |
| 2.20 | −1.67 | −1.24 |
| 2.30 | −1.41 | −0.81 |
| 2.40 | −1.27 | −0.39 |
| 2.50 | −1.49 | −0.54 |
| 2.60 | −1.97 | −0.67 |
| 2.70 | −2.31 | 0.35 |
| 2.80 | −2.58 | −0.04 |
| 2.90 | −2.81 | −1.31 |
| 3.00 | −2.73 | −1.71 |
| 3.10 | −1.39 | −1.22 |
| 3.20 | 1.24 | −0.57 |
| 3.30 | 4.73 | 0.75 |
| 3.40 | 4.77 | 1.28 |
| 3.50 | 14.35 | 4.85 |
| 3.60 | 7.51 | 1.99 |
| 3.70 | 3.06 | 0.85 |
| 3.80 | 1.65 | 0.97 |
| 3.90 | −1.34 | 0.03 |
| 4.00 | −2.68 | −0.66 |
| 4.10 | −2.60 | −0.11 |
| 4.20 | −2.57 | −0.10 |
| 4.30 | −2.33 | −0.32 |
| 4.40 | −1.92 | −0.37 |
| 4.50 | −2.64 | −1.73 |
| 4.60 | −2.85 | −1.93 |
| 4.70 | −1.76 | −1.30 |
| 4.80 | 1.46 | −0.40 |
| 4.90 | −0.12 | −0.70 |
| 5.00 | −1.86 | −0.48 |
| 5.10 | −1.87 | 0.85 |
| 5.20 | −1.44 | 0.97 |
| 5.30 | −1.42 | 1.00 |
| 5.40 | −2.42 | 0.79 |
| 5.50 | −2.67 | −0.65 |
| 5.60 | −2.29 | −1.80 |
| 5.70 | −0.46 | −1.47 |
| 5.80 | 2.75 | −0.03 |
| 5.90 | 3.09 | 0.62 |
| 6.00 | 2.90 | 0.73 |
| 6.10 | 4.21 | 0.96 |
| 6.20 | 5.24 | 1.44 |
| 6.30 | 1.91 | 0.74 |
| 6.40 | 1.06 | 0.05 |
| 6.50 | 1.60 | −0.45 |
| 6.60 | 0.62 | −0.51 |
| 6.70 | −2.19 | −0.85 |
| 6.80 | −2.58 | −0.30 |
| 6.90 | −1.10 | 1.23 |
| 7.00 | 2.31 | 2.88 |
| 7.10 | 0.15 | 1.01 |
| 7.20 | −2.58 | −1.04 |
| 7.30 | −2.15 | −1.32 |
| 7.40 | −1.00 | −0.82 |
| 7.50 | 1.27 | 0.20 |
| 7.60 | 1.46 | 0.24 |
| 7.70 | 2.24 | 0.74 |
| 7.80 | 1.43 | 0.82 |
| 7.90 | −1.57 | −0.66 |
| 8.00 | −3.15 | −1.41 |

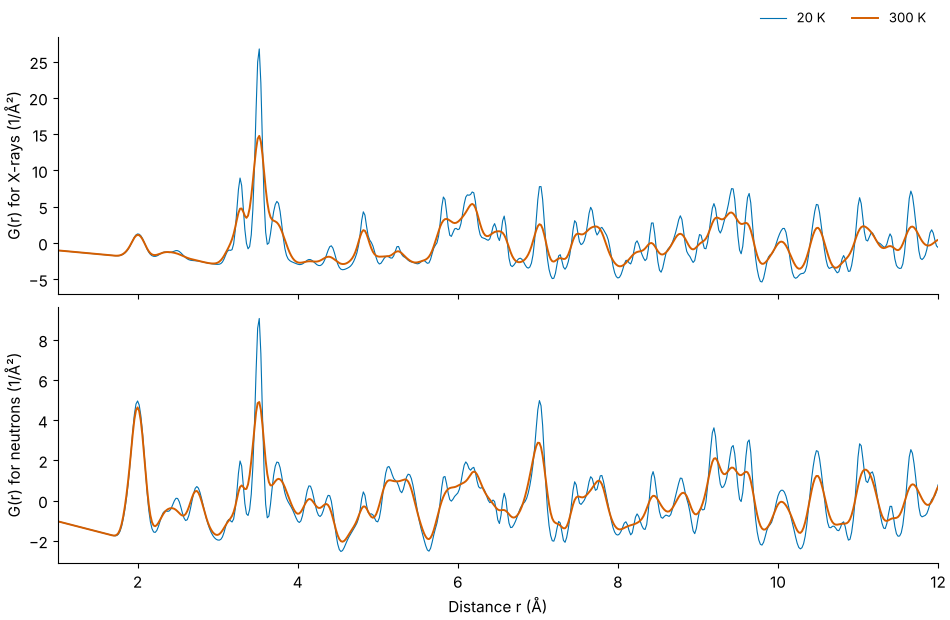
The reduced pair distribution function of S4 at 20 and 300 K, weighted for X-rays and for neutrons. The peaks' widths come from harmonic vibration alone, with no instrument's blur.

### Kinetic energies and isotopes

An atom's kinetic energy K is half of its share of every mode's energy, and its mean force constant is its mass times its mean square angular frequency. K exceeds the classical 3kT/2 by an amount that, when hot, goes as the force constant over the mass, so among one element's sites the stiffest draws the heavy isotopes most. Modes too soft to count elsewhere are given their classical energy here. For a nominal isotope one unit heavier than the element's mean mass m, whether or not it has one, ln β = (K/kT − 3/2)/(m + 1), to first order in the mass. For the first site below at 300 K that is (56.288/25.852 − 1.5)/(16.00 + 1) = 39.84×10⁻³. Between two phases at equilibrium the difference of their 1000 ln β is the vibrational part of the fractionation, per thousand. In the heaviest elements the nucleus's size matters more.

| Element | Atoms | Nearest neighbour (Å) | K at 20 K (meV) | K at 300 K | K at 600 K | Force constant (N/m) | 1000 ln β at 300 K | At 600 K |
| --- | --- | --- | --- | --- | --- | --- | --- | --- |
| O | 2 | 1.989 | 45.921 | 56.288 | 87.051 | 248 | 39.84 | 10.80 |
| O | 4 | 1.919 | 45.611 | 56.055 | 86.903 | 244 | 39.31 | 10.63 |
| O | 4 | 1.974 | 45.445 | 55.978 | 86.861 | 243 | 39.14 | 10.59 |
| O | 2 | 1.958 | 43.959 | 55.211 | 86.449 | 232 | 37.39 | 10.12 |
| O | 2 | 1.849 | 44.232 | 56.213 | 87.162 | 253 | 39.67 | 10.93 |
| O | 4 | 2.011 | 36.555 | 50.579 | 83.827 | 163 | 26.85 | 7.13 |
| O | 2 | 1.933 | 42.240 | 53.900 | 85.664 | 211 | 34.41 | 9.23 |
| O | 2 | 1.898 | 36.478 | 51.369 | 84.343 | 177 | 28.65 | 7.72 |
| O | 2 | 1.951 | 45.808 | 56.503 | 87.221 | 253 | 40.33 | 11.00 |
| Ga | 4 | 1.849 | 21.866 | 43.540 | 80.035 | 278 | 2.60 | 0.68 |
| Ir | 2 | 1.963 | 18.181 | 42.389 | 79.435 | 581 | 0.72 | 0.19 |
| Ir | 2 | 1.951 | 18.587 | 42.530 | 79.511 | 605 | 0.75 | 0.20 |
| Ir | 1 | 1.958 | 18.790 | 42.810 | 79.664 | 653 | 0.81 | 0.21 |
| Ir | 1 | 1.898 | 18.377 | 42.688 | 79.611 | 638 | 0.78 | 0.21 |
| Pb | 4 | 2.306 | 8.480 | 39.534 | 77.938 | 126 | 0.14 | 0.04 |
| Pb | 2 | 2.188 | 8.973 | 39.701 | 78.026 | 155 | 0.17 | 0.04 |

## Limits

The motion is harmonic, so the peaks are symmetric. These values have no error bar of their own. The potential has no spins, so magnetic order, its heat capacity and its coupling to the lattice are left out. No separate long-range electric term is added to the phonons, so the splitting of longitudinal from transverse optical modes is missing at Γ and rough near it. Neutrons are strongly absorbed by natural Ir, and that absorption is left out.
